# Growing a film: the amorphous limit and substrates: BaMgZnCd2O5, polymorph F1

The nominal charges in BaMgZnCd2O5 are Ba +2, Mg +2, Zn +2, Cd +2 and O -2.

Five copies of S1, of 120 atoms each, were melted in the learned potential at 3200 K, which is superheated and no melting point, and held there for 8 ps. Each liquid was relaxed as it stood, and also cooled from 2400 to 640 K at 55 K/ps and then relaxed.

To melt it, the crystal was expanded and heated in steps. The slowest element's mean square displacement in each step, as the median of the five, and then in each held liquid over its second half:
```
1200 K  0.50 Å²
1600 K  0.27 Å²
2000 K  0.45 Å²
2500 K  1.17 Å²
3200 K  8.71 Å²
in the liquids: 18.5 10.8 11.5 15.6 15.5 Å²
```

Energies in meV/atom at 0 K. Strongest Bragg peak (S1 has 1.00; above 0.5 not counted as a glass). Share of the nominal anions bonded to another one.
```
melt  quench   E - E(S1)  V/V(S1)  Bragg peak  paired anions
   1  at once     +184.8     1.12        0.18           0.03
   2  at once     +212.3     1.08        0.20           0.07
   3  at once     +188.8     1.12        0.25           0.03
   4  at once     +200.0     1.14        0.17           0.00
   5  at once     +162.6     1.09        0.20           0.00
   1  cooled      +118.2     1.06        0.18           0.00
   2  cooled      +139.6     1.09        0.20           0.00
   3  cooled      +135.0     1.11        0.14           0.00
   4  cooled      +137.0     1.07        0.32           0.00
   5  cooled      +136.2     1.07        0.19           0.00
at once: 5 glasses, lowest +162.6, mean +189.7, standard deviation 18.5
cooled: 5 glasses, lowest +118.2, mean +133.2, standard deviation 8.6
```

The samples are small and were cooled in picoseconds, so a real amorphous film would lie lower, and the limit is an upper bound. The standard deviation is between melts, and leaves out the error of the potential. Only lattices were compared, with nothing calculated of the interface or of reactions at it. Matches in large cells often arise by chance.

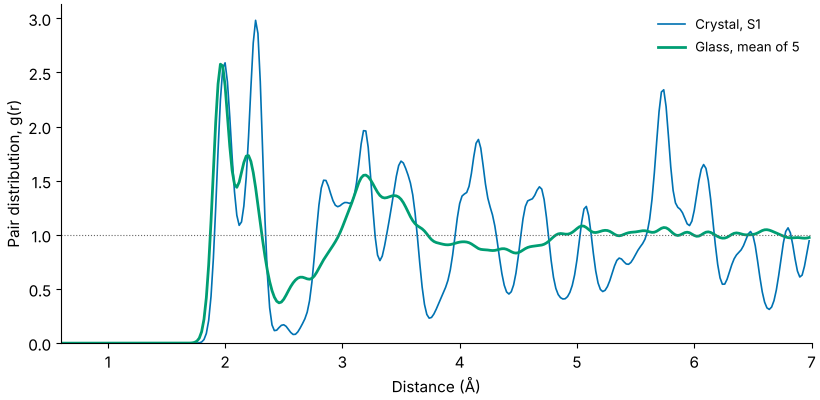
The pair distribution of all atoms in S1 and in the cooled glasses, broadened by 0.05 Å.

Each close polymorph's matches follow. Planes are indexed in the conventional cell on the first line, and a positive strain stretches the film.

```
F1: Cmcm, a b c 3.470 34.663 4.486, angles 90.0 90.0 90.0, from DFT, at this ordering's positions with shared sites taken as one
substrate  face        film plane  cells, film:substrate  area (Å²)  film's strains (%)
KCl        (0 0 1)     (1 1 0)                       1:4       77.6  +1.17 -1.79
Cu         (1 1 1)     (1 1 0)                      1:14       76.9  +1.19 -2.79
BaF2       (0 0 1)     (1 1 0)                       1:4       76.0  +0.12 -2.81
substrates that match: 3 of 29
```

```
F3: Amm2, a b c 3.505 4.554 52.353, angles 90.0 90.0 90.0, from DFT, at this ordering's positions with shared sites taken as one
substrates that match: 0 of 29
```

```
S27: Cm, a b c 69.801 3.489 4.497, angles 90.0 90.0 90.0, from DFT
substrates that match: 0 of 29
```

```
S67: Pmm2, a b c 3.487 4.454 52.498, angles 90.0 90.0 90.0, from DFT
substrates that match: 0 of 29
```

```
S64: Pmm2, a b c 3.486 4.453 52.486, angles 90.0 90.0 90.0, from DFT
substrates that match: 0 of 29
```

Those substrates' conventional cells, in Å, as relaxed in r²SCAN+rVV10:
```
KCl      Fm-3m     6.230 6.230 6.230
Cu       Fm-3m     3.561 3.561 3.561
BaF2     Fm-3m     6.166 6.166 6.166
```
